# The orderings of SrSn3PbTe9 on framework F3

The nominal charges in SrSn3PbTe9 are Sr +2, Sn +4, Pb +4 and Te -2. This lists ways in which its elements can be arranged on one framework, each relaxed, atoms and cell together. These energies come from a learned interatomic potential, not from DFT, and are for static structures at zero pressure.

Framework F3 was taken from state S314. In its cell of 42 atoms, Sr, Sn and Pb share sites, which gives 100100 arrangements. With the shared sites taken as alike it has space group P1, and 1 symmetry operations map the cell on itself. 1258 distinct ones were relaxed. A lattice cluster expansion proposed most of them, by importance sampling, but every energy is the potential's own. In 11 the atoms left the framework as they relaxed.

The mean cell, in Å and degrees: a 4.487, b 13.499, c 22.979, α 101.4, β 91.6, γ 90.0
Its other atoms, in fractional coordinates:
Te 0.411 0.208 0.559
Te 0.749 0.480 0.870
Te 0.841 0.329 0.423
Te 0.821 0.238 0.149
Te 0.307 0.356 0.999
Te 0.313 0.454 0.281
Te 0.817 0.282 0.287
Te 0.790 0.262 0.717
Te 0.349 0.426 0.716
Te 0.409 0.539 0.558
Te 0.749 0.811 0.867
Te 0.848 0.664 0.426
Te 0.824 0.569 0.143
Te 0.305 0.687 0.000
Te 0.309 0.778 0.281
Te 0.892 0.615 0.279
Te 0.857 0.597 0.717
Te 0.285 0.758 0.708
Te 0.411 0.879 0.558
Te 0.751 0.145 0.869
Te 0.840 0.998 0.422
Te 0.821 0.905 0.148
Te 0.306 0.024 0.000
Te 0.399 0.118 0.284
Te 0.816 0.956 0.290
Te 0.846 0.924 0.715
Te 0.361 0.097 0.716
The shared sites:
1 0.189 0.302 0.841
2 0.185 0.638 0.842
3 0.191 0.968 0.838
4 0.814 0.190 0.000
5 0.335 0.167 0.430
6 0.321 0.398 0.137
7 0.819 0.522 0.999
8 0.344 0.498 0.428
9 0.321 0.738 0.138
10 0.811 0.856 0.000
11 0.344 0.830 0.427
12 0.321 0.067 0.137
13 0.976 0.386 0.596
14 0.958 0.716 0.579
15 0.990 0.055 0.598

Each line gives the elements on the shared sites in that order, the space group before relaxing if it isn't P1, the number of arrangements that symmetry makes the same as this one, the relaxed volume in Å³/atom, and the energy in meV per atom above the lowest state of SrSn3PbTe9 that the search found. These are the 100 lowest of the 1258, in no order.

Sr Sr Sr Sn Pb Sn Sn Sn Pb Sn Sn Sn Sn Pb Sn, ×1, 32.02, +11.2
Sr Sr Sr Sn Sn Sn Sn Sn Pb Sn Sn Sn Sn Pb Pb, ×1, 31.92, +9.0
Sr Sr Sr Sn Pb Sn Sn Sn Sn Sn Sn Pb Pb Sn Sn, ×1, 32.01, +10.5
Sr Sr Sr Sn Sn Sn Sn Sn Sn Sn Sn Pb Pb Sn Pb, ×1, 31.92, +7.9
Sr Sr Sr Sn Sn Sn Sn Sn Sn Pb Sn Pb Pb Sn Sn, ×1, 31.97, +11.0
Sr Sr Sr Sn Sn Sn Sn Pb Sn Sn Sn Pb Pb Sn Sn, ×1, 31.99, +10.9
Sr Sr Sr Pb Sn Pb Sn Sn Sn Sn Sn Sn Pb Sn Sn, ×1, 31.98, +11.5
Sr Sr Sr Sn Pb Sn Sn Sn Sn Sn Sn Pb Sn Pb Sn, ×1, 32.03, +10.7
Sr Sr Sr Sn Sn Sn Sn Sn Sn Sn Sn Pb Sn Pb Pb, ×1, 31.92, +8.5
Pb Sn Pb Sn Pb Sn Sn Sn Sn Sn Sn Sn Sr Sr Sr, ×1, 31.87, +11.4
Pb Sn Sn Sn Sn Sn Sn Sn Pb Sn Sn Pb Sr Sr Sr, ×1, 31.84, +10.4
Sr Sr Sr Sn Sn Sn Sn Pb Sn Sn Sn Sn Pb Pb Sn, ×1, 31.97, +10.5
Sr Sr Sr Sn Pb Sn Sn Sn Pb Sn Sn Sn Pb Sn Sn, ×1, 32.00, +11.0
Sr Sr Sr Sn Sn Sn Sn Sn Pb Sn Sn Sn Pb Sn Pb, ×1, 31.91, +8.5
Sr Sr Sr Sn Sn Sn Sn Sn Sn Pb Sn Sn Pb Pb Sn, ×1, 31.96, +10.5
Sr Sr Sr Sn Sn Pb Sn Sn Sn Sn Pb Sn Pb Sn Sn, ×1, 31.99, +11.3
Sr Sr Sr Sn Sn Sn Sn Sn Sn Sn Sn Sn Pb Pb Pb, ×1, 31.90, +7.3
Sr Sr Sr Sn Pb Sn Sn Sn Sn Sn Sn Sn Pb Pb Sn, ×1, 31.99, +9.8
Sr Sr Sr Sn Sn Sn Sn Sn Pb Pb Sn Sn Pb Sn Sn, ×1, 31.96, +11.5
Sr Sr Sr Sn Sn Sn Sn Pb Sn Sn Sn Pb Sn Pb Sn, ×1, 32.00, +11.3
Sr Sr Sr Sn Sn Sn Sn Sn Pb Sn Sn Pb Sn Sn Pb, ×1, 31.96, +9.7
Sr Sr Sr Sn Sn Sn Sn Pb Pb Sn Sn Sn Pb Sn Sn, ×1, 31.98, +11.5
Sn Pb Pb Sn Sn Pb Sn Sn Sn Sn Sn Sn Sr Sr Sr, ×1, 31.79, +9.7
Pb Sn Pb Sn Sn Sn Sn Sn Sn Pb Sn Sn Sr Sr Sr, ×1, 31.86, +11.5
Sr Pb Sr Sn Sn Sn Sn Sn Sn Sn Sn Sn Pb Pb Sr, ×1, 31.84, +11.6
Sr Sr Sr Sn Sn Sn Sn Sn Sn Pb Sn Pb Sn Pb Sn, ×1, 31.98, +11.6
Sr Sr Sr Sn Sn Pb Sn Sn Sn Sn Sn Sn Pb Pb Sn, ×1, 31.92, +8.8
Sr Sr Sr Pb Sn Sn Sn Sn Sn Sn Sn Sn Sn Pb Pb, ×1, 31.95, +10.6
Sn Pb Sn Sn Sn Sn Sn Sn Pb Sn Sn Pb Sr Sr Sr, ×1, 31.86, +10.4
Sr Sr Sr Sn Sn Pb Sn Sn Pb Sn Sn Pb Sn Sn Sn, ×1, 32.02, +11.5
Pb Pb Sn Sn Sn Sn Sn Sn Pb Sn Sn Sn Sr Sr Sr, ×1, 31.83, +9.5
Sr Sr Sr Sn Sn Sn Sn Sn Sn Sn Pb Pb Sn Sn Pb, ×1, 31.98, +11.0
Pb Sn Pb Sn Sn Pb Sn Sn Sn Sn Sn Sn Sr Sr Sr, ×1, 31.82, +9.3
Sr Sr Pb Sn Sn Sn Sn Sn Sn Sn Sn Sn Sr Pb Pb, ×1, 31.84, +11.6
Sn Sn Pb Sn Sn Pb Sn Sn Sn Sn Sn Pb Sr Sr Sr, ×1, 31.83, +10.4
Sr Sr Sr Sn Sn Pb Sn Sn Sn Sn Sn Pb Sn Pb Sn, ×1, 31.97, +10.0
Sr Sr Sr Sn Sn Pb Sn Sn Pb Sn Sn Sn Pb Sn Sn, ×1, 31.95, +10.1
Sr Sr Sr Sn Sn Sn Sn Sn Sn Sn Pb Sn Pb Sn Pb, ×1, 31.95, +9.9
Sr Sr Sr Pb Sn Sn Sn Sn Pb Sn Sn Sn Sn Sn Pb, ×1, 31.97, +11.6
Pb Pb Sn Sn Sn Sn Sn Sn Sn Sn Sn Pb Sr Sr Sr, ×1, 31.83, +9.2
Sr Sr Sr Sn Pb Pb Sn Sn Sn Sn Sn Sn Sn Sn Pb, ×1, 32.00, +10.9
Sr Sr Sr Pb Sn Sn Sn Sn Sn Sn Sn Sn Pb Sn Pb, ×1, 31.96, +10.1
Sr Sr Sr Sn Sn Sn Sn Sn Pb Sn Pb Sn Sn Sn Pb, ×1, 31.98, +11.5
Sr Sr Sr Sn Sn Pb Sn Sn Pb Sn Sn Sn Sn Pb Sn, ×1, 31.96, +10.6
Sn Sn Pb Sn Sn Pb Sn Sn Pb Sn Sn Sn Sr Sr Sr, ×1, 31.84, +10.4
Sr Sr Sr Sn Sn Sn Sn Sn Sn Sn Pb Sn Sn Pb Pb, ×1, 31.96, +10.6
Sr Sr Sr Sn Sn Pb Sn Sn Sn Pb Sn Sn Sn Sn Pb, ×1, 31.99, +11.6
Pb Sr Sr Sn Sn Sn Sn Sn Sn Sn Sn Sn Pb Pb Sr, ×1, 31.80, +11.4
Sr Sr Sr Sn Sn Pb Sn Sn Sn Sn Sn Pb Pb Sn Sn, ×1, 31.97, +9.6
Sr Sr Sr Pb Sn Sn Sn Sn Sn Sn Sn Pb Sn Sn Pb, ×1, 31.96, +11.1
Sr Sr Sr Sn Sn Pb Sn Pb Sn Sn Sn Sn Sn Sn Pb, ×1, 31.99, +11.2
Sr Sr Sr Sn Pb Sn Sn Sn Sn Sn Sn Sn Pb Sn Pb, ×1, 31.98, +9.5
Sr Sr Sr Sn Sn Sn Sn Pb Sn Sn Sn Pb Sn Sn Pb, ×1, 31.99, +10.8
Sr Sr Sr Pb Sn Pb Sn Sn Sn Sn Sn Sn Sn Sn Pb, ×1, 31.96, +11.5
Sr Sr Sr Sn Sn Sn Sn Sn Pb Sn Sn Pb Sn Pb Sn, ×1, 31.97, +10.1
Sn Sn Pb Sn Sn Sn Sn Sn Pb Sn Sn Pb Sr Sr Sr, ×1, 31.86, +10.3
Pb Sn Pb Sn Sn Sn Sn Sn Pb Sn Sn Sn Sr Sr Sr, ×1, 31.84, +9.1
Sr Sr Sr Sn Sn Sn Sn Sn Sn Pb Sn Pb Sn Sn Pb, ×1, 31.98, +11.2
Pb Pb Sn Sn Sn Pb Sn Sn Sn Sn Sn Sn Sr Sr Sr, ×1, 31.82, +9.6
Sn Pb Sn Sn Sn Pb Sn Sn Sn Sn Sn Pb Sr Sr Sr, ×1, 31.83, +10.5
Sr Sr Sr Sn Pb Sn Sn Sn Sn Sn Sn Pb Sn Sn Pb, ×1, 32.01, +10.5
Sr Sr Sr Sn Sn Sn Sn Pb Sn Sn Sn Sn Pb Sn Pb, ×1, 31.96, +9.9
Sr Sr Sr Sn Sn Sn Sn Sn Pb Sn Sn Sn Pb Pb Sn, ×1, 31.92, +8.9
Pb Sr Sr Sn Sn Sn Sn Sn Sn Sn Sn Sn Sr Pb Pb, ×1, 31.80, +11.4
Sr Sr Sr Sn Sn Sn Sn Sn Sn Pb Sn Sn Pb Sn Pb, ×1, 31.96, +10.0
Sr Sr Sr Sn Sn Sn Sn Sn Pb Sn Sn Pb Pb Sn Sn, ×1, 31.96, +9.7
Sr Sr Sr Sn Sn Sn Sn Pb Pb Sn Sn Sn Sn Sn Pb, ×1, 31.99, +11.4
Pb Sn Pb Sn Sn Sn Sn Sn Sn Sn Sn Pb Sr Sr Sr, ×1, 31.82, +9.2
Sr Sr Sr Sn Pb Sn Sn Sn Sn Sn Sn Sn Sn Pb Pb, ×1, 31.98, +9.9
Sr Sr Sr Sn Pb Sn Sn Sn Pb Sn Sn Sn Sn Sn Pb, ×1, 32.00, +11.1
Sn Pb Sn Sn Sn Pb Sn Sn Pb Sn Sn Sn Sr Sr Sr, ×1, 31.83, +10.8
Sr Sr Sr Sn Sn Pb Sn Sn Sn Sn Pb Sn Sn Sn Pb, ×1, 31.98, +11.4
Sr Sr Sr Sn Sn Sn Sn Sn Sn Pb Sn Sn Sn Pb Pb, ×1, 31.96, +10.6
Sr Sr Sr Sn Sn Sn Sn Sn Sn Sn Sn Pb Pb Pb Sn, ×1, 31.93, +8.4
Sr Sr Sr Sn Sn Sn Sn Pb Sn Sn Sn Sn Sn Pb Pb, ×1, 31.96, +10.4
Sr Sr Sr Sn Sn Pb Sn Sn Pb Sn Sn Sn Sn Sn Pb, ×1, 31.95, +10.2
Sn Pb Pb Sn Sn Sn Sn Sn Sn Sn Sn Pb Sr Sr Sr, ×1, 31.82, +9.7
Sr Sr Sr Pb Sn Sn Sn Sn Pb Sn Sn Sn Pb Sn Sn, ×1, 31.98, +11.6
Pb Pb Pb Sn Sn Sn Sn Sn Sn Sn Sn Sn Sr Sr Sr, ×1, 31.81, +8.6
Pb Sn Pb Pb Sn Sn Sn Sn Sn Sn Sn Sn Sr Sr Sr, ×1, 31.88, +11.5
Sr Sr Sr Sn Sn Pb Sn Pb Sn Sn Sn Sn Sn Pb Sn, ×1, 32.00, +11.7
Sr Sr Sr Sn Sn Sn Sn Sn Sn Sn Pb Pb Pb Sn Sn, ×1, 31.99, +10.8
Sr Sr Sr Sn Sn Pb Sn Sn Sn Sn Sn Sn Sn Pb Pb, ×1, 31.92, +8.8
Sr Sr Sr Sn Pb Pb Sn Sn Sn Sn Sn Sn Sn Pb Sn, ×1, 32.03, +11.1
Pb Sn Sn Sn Sn Pb Sn Sn Pb Sn Sn Sn Sr Sr Sr, ×1, 31.85, +10.3
Sr Sr Sr Pb Sn Sn Sn Sn Sn Sn Sn Sn Pb Pb Sn, ×1, 31.96, +10.5
Sr Sr Sr Sn Sn Pb Sn Sn Sn Sn Sn Pb Sn Sn Pb, ×1, 31.96, +9.6
Pb Pb Sn Sn Pb Sn Sn Sn Sn Sn Sn Sn Sr Sr Sr, ×1, 31.89, +11.6
Sr Sr Sr Pb Sn Sn Sn Sn Sn Sn Sn Pb Pb Sn Sn, ×1, 31.97, +11.1
Sr Sr Sr Sn Sn Pb Sn Pb Sn Sn Sn Sn Pb Sn Sn, ×1, 31.99, +11.3
Sn Pb Pb Sn Sn Sn Sn Sn Pb Sn Sn Sn Sr Sr Sr, ×1, 31.84, +9.5
Sr Sr Sr Sn Sn Pb Sn Sn Sn Pb Sn Sn Pb Sn Sn, ×1, 31.99, +11.4
Sr Sr Sr Sn Sn Sn Sn Sn Sn Sn Pb Sn Pb Pb Sn, ×1, 31.96, +10.4
Sn Pb Pb Sn Sn Sn Pb Sn Sn Sn Sn Sn Sr Sr Sr, ×1, 31.87, +11.7
Sr Sr Sr Sn Sn Pb Sn Sn Sn Sn Sn Sn Pb Sn Pb, ×1, 31.92, +8.3
Sr Sr Sr Sn Sn Sn Sn Sn Pb Sn Pb Sn Pb Sn Sn, ×1, 31.99, +11.3
Pb Pb Sn Sn Sn Sn Sn Sn Sn Pb Sn Sn Sr Sr Sr, ×1, 31.88, +11.7
Pb Sn Pb Sn Sn Sn Sn Sn Sn Sn Pb Sn Sr Sr Sr, ×1, 31.88, +11.5
Pb Sn Sn Sn Sn Pb Sn Sn Sn Sn Sn Pb Sr Sr Sr, ×1, 31.84, +10.5
Sr Sr Sr Sn Sn Sn Sn Sn Sn Sn Pb Pb Sn Pb Sn, ×1, 32.00, +11.4

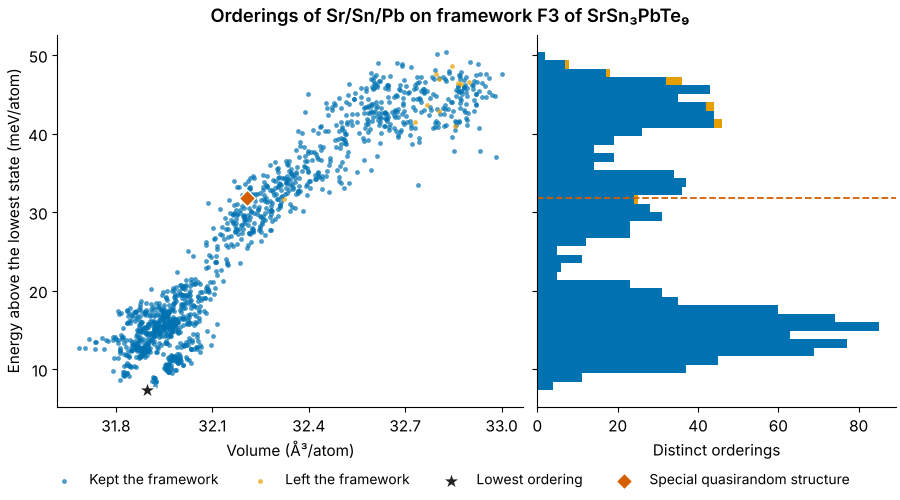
A sample of 1,258 orderings of Sr/Sn/Pb in the 42-atom cell of framework F3, weighted towards low energies, lies from +7.3 to +50.4 meV/atom once relaxed. The special quasirandom structure lies at +31.8. In 11 the atoms left the framework.
